# The electronic structure of Y12ZnSn4, state by state (part 2 of 2)

Y12ZnSn4 is treated as an alloy, with no charges. A search with a learned interatomic potential found its low states, of which a few were chosen to stand for the rest. The states were relaxed in DFT (VASP 6.6.1, r²SCAN+rVV10, PAW, a cutoff of 600 eV, no spin-orbit coupling and no U), keeping their symmetry. They were picked by the potential's energies, as the lowest states of the close polymorphs and of some unlike ones, with samples of the orderings, so some low states are left out. The relaxations used a coarser k-mesh than the final energies and bands. A structure is given by its space group, its conventional cell in Å and degrees, and one atom of each site, with its Wyckoff position and fractional coordinates. Wave vectors and meshes refer to the primitive cell that was calculated, which isn't always the one printed. An atom's neighbours are those within 1.2 times the distance of its nearest, with each distance scaled by the two atoms' covalent radii, and any within the sum of those radii.

F2-3, an ordering of polymorph F2, has 34 atoms in the cell that was calculated.
Its relaxation, from the learned potential's structure, with the volume in Å³/atom, the pressure in GPa, the largest force in eV/Å and the energy in meV/atom above the last step's:
28.638 +0.89 0.165 +4.59
29.215 -0.23 0.157 +3.37
29.135 -0.10 0.062 +1.61
29.116 -0.01 0.104 +0.92
29.111 +0.05 0.141 +0.57
29.106 +0.14 0.058 +0.20
29.152 +0.06 0.059 +0.09
29.207 -0.05 0.067 +0.03
29.181 +0.01 0.016 0.00
Relaxed:
Cm; a 20.701, b 9.229, c 14.649, α 90.0, β 134.8, γ 90.0
Y 2a 0.195 0.000 0.990
Y 2a 0.187 0.500 0.883
Y 4b 0.241 0.254 0.488
Y 2a 0.937 0.500 0.686
Y 2a 0.941 0.000 0.686
Y 2a 0.045 0.000 0.289
Y 2a 0.044 0.500 0.291
Y 2a 0.237 0.000 0.679
Y 2a 0.242 0.500 0.691
Y 2a 0.740 0.000 0.286
Y 4b 0.868 0.712 0.237
Y 2a 0.002 0.500 0.513
Y 2a 0.980 0.000 0.468
Y 2a 0.003 0.000 0.988
Y 2a 0.480 0.000 0.989
Y 4b 0.364 0.288 0.988
Y 4b 0.116 0.796 0.734
Y 4b 0.116 0.297 0.989
Y 2a 0.743 0.500 0.291
Zn 2a 0.806 0.000 0.156
Zn 2a 0.855 0.500 0.041
Sn 4b 0.889 0.251 0.486
Sn 4b 0.092 0.248 0.190
Sn 4b 0.388 0.250 0.786
Sn 4b 0.090 0.751 0.484
Y has 8 to 15 neighbours at 2.81–4.25 Å (uncounted ones from 3.33); Zn has 7 neighbours at 2.81–3.38 Å; Sn has 9 neighbours at 3.08–3.39 Å.

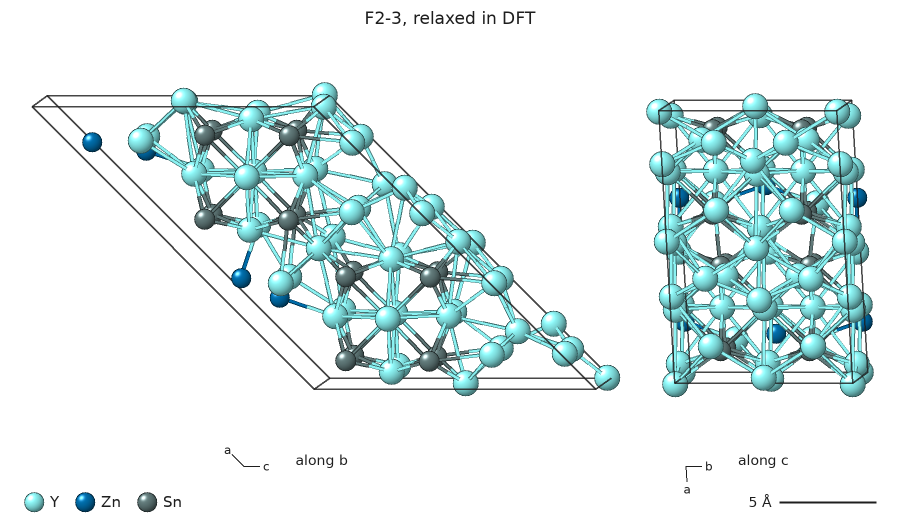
F2-3, relaxed in DFT, seen along b (left) and along c (right), with its conventional cell outlined.

Volume 29.18 Å³/atom. Energy +6.5 meV/atom above DFT's lowest, where the learned potential had +9.7 above its own lowest of these.
On the final k-mesh, 4×3×3, the largest force is 0.023 eV/Å.
It is a metal, with 0.887 states per eV and atom at the Fermi level, whose weight in the atoms' spheres is 67% Y d, 21% Y p and 4% Sn p.
The relaxation and the bands in r²SCAN+rVV10 took 15991 s on 16 CPU cores (AMD EPYC).
The bands nearest the Fermi level, in eV from it:
Γ: -0.40 -0.38 -0.34 -0.26 -0.21 -0.12 -0.08 -0.06 0.10 0.11 0.25 0.35 0.42 0.44 0.51 0.54
C: -0.45 -0.34 -0.30 -0.20 -0.13 -0.06 0.01 0.06 0.12 0.22 0.26 0.34 0.38 0.45 0.50 0.55
C_2: -0.45 -0.34 -0.30 -0.20 -0.13 -0.06 0.01 0.06 0.12 0.22 0.26 0.34 0.38 0.45 0.50 0.55
Y_2: -0.46 -0.30 -0.28 -0.27 -0.18 -0.04 0.04 0.06 0.17 0.24 0.28 0.34 0.37 0.42 0.44 0.58
M_2: -0.44 -0.39 -0.28 -0.19 -0.12 -0.09 -0.09 0.01 0.06 0.20 0.26 0.26 0.43 0.52 0.54 0.57
D: -0.42 -0.32 -0.28 -0.17 -0.07 -0.01 0.02 0.07 0.09 0.16 0.21 0.34 0.39 0.47 0.50 0.51
D_2: -0.42 -0.32 -0.28 -0.17 -0.07 -0.01 0.02 0.07 0.09 0.16 0.21 0.34 0.39 0.47 0.50 0.51
A: -0.48 -0.36 -0.28 -0.20 -0.13 -0.10 -0.05 -0.01 0.10 0.17 0.29 0.29 0.43 0.51 0.52 0.53
L_2: -0.43 -0.36 -0.34 -0.20 -0.14 -0.04 -0.03 0.05 0.13 0.15 0.26 0.35 0.38 0.44 0.53 0.55
V_2: -0.43 -0.34 -0.27 -0.23 -0.15 -0.08 0.00 0.04 0.15 0.16 0.23 0.31 0.35 0.46 0.53 0.59
0.2 of the way from Γ to C: -0.42 -0.32 -0.27 -0.20 -0.15 -0.14 -0.07 -0.04 0.06 0.09 0.25 0.38 0.45 0.46 0.49 0.53
0.4 of the way from Γ to C: -0.41 -0.36 -0.26 -0.22 -0.15 -0.12 -0.04 0.00 0.02 0.10 0.25 0.31 0.43 0.50 0.51 0.56
0.6 of the way from Γ to C: -0.42 -0.36 -0.29 -0.21 -0.18 -0.12 -0.09 0.03 0.13 0.15 0.19 0.25 0.41 0.47 0.48 0.56
0.8 of the way from Γ to C: -0.44 -0.32 -0.32 -0.24 -0.16 -0.10 -0.09 0.05 0.11 0.20 0.24 0.27 0.42 0.44 0.48 0.59
0.2 of the way from C_2 to Y_2: -0.44 -0.35 -0.29 -0.17 -0.13 -0.03 0.02 0.06 0.14 0.23 0.25 0.33 0.40 0.42 0.51 0.54
0.4 of the way from C_2 to Y_2: -0.43 -0.34 -0.29 -0.17 -0.12 -0.04 0.02 0.06 0.15 0.23 0.25 0.34 0.37 0.43 0.48 0.55
0.6 of the way from C_2 to Y_2: -0.44 -0.34 -0.29 -0.20 -0.12 -0.06 0.04 0.06 0.17 0.23 0.27 0.34 0.35 0.43 0.45 0.56
0.8 of the way from C_2 to Y_2: -0.45 -0.32 -0.29 -0.24 -0.16 -0.05 0.04 0.05 0.17 0.24 0.28 0.34 0.36 0.42 0.44 0.57
0.2 of the way from Y_2 to Γ: -0.41 -0.29 -0.27 -0.27 -0.21 -0.11 0.01 0.03 0.11 0.24 0.33 0.35 0.36 0.44 0.47 0.55
0.4 of the way from Y_2 to Γ: -0.33 -0.32 -0.29 -0.25 -0.24 -0.16 -0.04 0.00 0.04 0.19 0.30 0.32 0.45 0.47 0.53 0.58
0.6 of the way from Y_2 to Γ: -0.46 -0.34 -0.26 -0.23 -0.20 -0.14 -0.06 -0.03 0.03 0.14 0.27 0.36 0.49 0.51 0.53 0.54
0.8 of the way from Y_2 to Γ: -0.44 -0.39 -0.29 -0.22 -0.21 -0.13 -0.07 -0.05 0.06 0.13 0.25 0.37 0.44 0.46 0.51 0.52
0.2 of the way from Γ to M_2: -0.42 -0.36 -0.30 -0.24 -0.20 -0.13 -0.07 -0.06 0.09 0.12 0.25 0.36 0.42 0.45 0.51 0.52
0.4 of the way from Γ to M_2: -0.48 -0.34 -0.30 -0.19 -0.18 -0.13 -0.06 -0.04 0.08 0.13 0.25 0.38 0.43 0.47 0.50 0.54
0.6 of the way from Γ to M_2: -0.50 -0.36 -0.30 -0.16 -0.15 -0.11 -0.08 -0.02 0.09 0.13 0.25 0.36 0.42 0.51 0.53 0.54
0.8 of the way from Γ to M_2: -0.43 -0.41 -0.29 -0.17 -0.14 -0.09 -0.09 -0.02 0.09 0.15 0.26 0.30 0.42 0.52 0.54 0.55
0.2 of the way from M_2 to D: -0.44 -0.37 -0.27 -0.20 -0.14 -0.10 -0.06 0.02 0.06 0.21 0.27 0.29 0.43 0.50 0.54 0.58
0.4 of the way from M_2 to D: -0.44 -0.34 -0.23 -0.20 -0.16 -0.11 -0.01 0.04 0.08 0.23 0.28 0.36 0.43 0.45 0.53 0.56
0.6 of the way from M_2 to D: -0.42 -0.33 -0.26 -0.19 -0.13 -0.09 0.03 0.04 0.09 0.22 0.27 0.39 0.42 0.43 0.48 0.54
0.8 of the way from M_2 to D: -0.41 -0.32 -0.27 -0.19 -0.09 -0.04 0.04 0.05 0.11 0.17 0.24 0.36 0.41 0.46 0.46 0.54
0.2 of the way from D_2 to A: -0.41 -0.33 -0.26 -0.18 -0.08 -0.02 0.03 0.05 0.09 0.19 0.21 0.36 0.42 0.44 0.47 0.53
0.4 of the way from D_2 to A: -0.41 -0.36 -0.25 -0.18 -0.13 -0.06 0.04 0.05 0.07 0.21 0.23 0.41 0.43 0.45 0.47 0.54
0.6 of the way from D_2 to A: -0.42 -0.37 -0.25 -0.19 -0.15 -0.08 0.01 0.03 0.10 0.21 0.23 0.41 0.45 0.47 0.48 0.54
0.8 of the way from D_2 to A: -0.45 -0.36 -0.27 -0.21 -0.13 -0.09 -0.03 0.01 0.10 0.19 0.25 0.36 0.44 0.49 0.51 0.55
0.2 of the way from A to Γ: -0.43 -0.39 -0.29 -0.18 -0.14 -0.09 -0.06 -0.03 0.11 0.14 0.29 0.33 0.42 0.50 0.51 0.55
0.4 of the way from A to Γ: -0.46 -0.36 -0.30 -0.17 -0.14 -0.10 -0.06 -0.05 0.08 0.14 0.28 0.36 0.45 0.50 0.50 0.53
0.6 of the way from A to Γ: -0.48 -0.35 -0.31 -0.18 -0.14 -0.14 -0.07 -0.06 0.07 0.13 0.26 0.36 0.44 0.47 0.50 0.53
0.8 of the way from A to Γ: -0.42 -0.37 -0.32 -0.21 -0.20 -0.13 -0.08 -0.06 0.09 0.12 0.25 0.36 0.42 0.45 0.50 0.53
0.2 of the way from L_2 to Γ: -0.43 -0.38 -0.29 -0.20 -0.14 -0.07 -0.04 0.03 0.10 0.20 0.25 0.34 0.40 0.47 0.49 0.55
0.4 of the way from L_2 to Γ: -0.45 -0.36 -0.24 -0.21 -0.14 -0.09 -0.05 0.01 0.07 0.18 0.27 0.34 0.43 0.46 0.53 0.55
0.6 of the way from L_2 to Γ: -0.46 -0.32 -0.24 -0.19 -0.15 -0.10 -0.04 -0.03 0.07 0.11 0.26 0.37 0.44 0.46 0.52 0.55
0.8 of the way from L_2 to Γ: -0.44 -0.32 -0.26 -0.21 -0.18 -0.13 -0.07 -0.05 0.09 0.09 0.25 0.37 0.43 0.46 0.50 0.53
0.2 of the way from Γ to V_2: -0.44 -0.32 -0.25 -0.21 -0.19 -0.13 -0.07 -0.04 0.07 0.11 0.25 0.37 0.44 0.45 0.50 0.53
0.4 of the way from Γ to V_2: -0.45 -0.31 -0.24 -0.19 -0.15 -0.11 -0.04 -0.02 0.02 0.13 0.26 0.36 0.45 0.47 0.51 0.55
0.6 of the way from Γ to V_2: -0.44 -0.32 -0.25 -0.19 -0.14 -0.10 -0.02 0.01 0.04 0.17 0.26 0.34 0.41 0.45 0.53 0.55
0.8 of the way from Γ to V_2: -0.43 -0.34 -0.26 -0.22 -0.16 -0.09 0.00 0.03 0.10 0.16 0.26 0.32 0.38 0.44 0.52 0.55
The density of states per eV and atom, smeared by 0.1 eV, against the energy in eV from the Fermi level. An orbital's share counts only what lies in the atoms' spheres. Energies with no states are left out. Columns: total, Zn s, Zn d, Y s, Y p, Y d, Sn s, Sn p.
-8.0: 0.24 0.00 0.00 0.01 0.01 0.00 0.08 0.00
-7.8: 0.28 0.00 0.00 0.01 0.01 0.01 0.10 0.00
-7.6: 0.37 0.00 0.00 0.01 0.02 0.01 0.13 0.00
-7.4: 0.88 0.00 0.27 0.01 0.04 0.02 0.23 0.00
-7.2: 2.43 0.00 1.81 0.00 0.03 0.04 0.22 0.00
-7.0: 0.83 0.00 0.73 0.00 0.01 0.01 0.03 0.00
-6.8: 0.01 0.00 0.01 0.00 0.00 0.00 0.00 0.00
-5.2: 0.09 0.02 0.00 0.01 0.01 0.00 0.00 0.00
-5.0: 0.16 0.04 0.00 0.01 0.01 0.01 0.00 0.00
-4.8: 0.17 0.05 0.00 0.01 0.01 0.01 0.00 0.00
-4.6: 0.16 0.04 0.00 0.01 0.01 0.01 0.00 0.00
-4.4: 0.01 0.00 0.00 0.00 0.00 0.00 0.00 0.00
-4.0: 0.03 0.00 0.00 0.00 0.00 0.00 0.00 0.00
-3.8: 0.16 0.00 0.00 0.02 0.01 0.01 0.00 0.03
-3.6: 0.35 0.01 0.00 0.05 0.02 0.03 0.00 0.05
-3.4: 0.44 0.00 0.00 0.05 0.03 0.04 0.00 0.07
-3.2: 0.53 0.00 0.00 0.06 0.04 0.05 0.00 0.09
-3.0: 0.57 0.00 0.00 0.06 0.05 0.06 0.01 0.09
-2.8: 0.63 0.00 0.00 0.06 0.05 0.07 0.01 0.10
-2.6: 0.47 0.00 0.00 0.04 0.04 0.06 0.01 0.07
-2.4: 0.36 0.00 0.00 0.03 0.04 0.05 0.00 0.06
-2.2: 0.44 0.00 0.00 0.03 0.06 0.06 0.00 0.08
-2.0: 0.67 0.00 0.00 0.03 0.08 0.11 0.00 0.13
-1.8: 0.79 0.00 0.00 0.03 0.08 0.16 0.00 0.15
-1.6: 0.95 0.00 0.00 0.03 0.10 0.20 0.00 0.17
-1.4: 0.71 0.00 0.00 0.03 0.08 0.16 0.00 0.11
-1.2: 0.72 0.00 0.00 0.02 0.08 0.18 0.00 0.10
-1.0: 1.01 0.00 0.00 0.02 0.12 0.28 0.00 0.12
-0.8: 0.91 0.00 0.00 0.03 0.11 0.28 0.00 0.07
-0.6: 0.92 0.00 0.00 0.02 0.11 0.31 0.00 0.06
-0.4: 0.85 0.00 0.00 0.02 0.10 0.32 0.00 0.04
-0.2: 0.94 0.00 0.00 0.02 0.12 0.36 0.00 0.03
0.0: 0.92 0.00 0.00 0.02 0.12 0.37 0.00 0.02
0.2: 0.74 0.00 0.00 0.01 0.08 0.33 0.00 0.01
0.4: 1.00 0.00 0.00 0.01 0.10 0.48 0.00 0.01
0.6: 1.23 0.00 0.00 0.01 0.10 0.63 0.00 0.02
0.8: 1.16 0.00 0.00 0.01 0.10 0.59 0.00 0.02
1.0: 0.83 0.00 0.00 0.01 0.07 0.44 0.00 0.01
1.2: 0.82 0.00 0.00 0.01 0.06 0.45 0.00 0.01
1.4: 0.83 0.00 0.00 0.01 0.06 0.46 0.00 0.01
1.6: 0.80 0.00 0.00 0.01 0.06 0.45 0.00 0.01
1.8: 0.77 0.00 0.00 0.01 0.05 0.45 0.00 0.01
2.0: 0.73 0.00 0.00 0.01 0.04 0.43 0.00 0.01
2.2: 0.84 0.00 0.00 0.01 0.04 0.51 0.00 0.01
2.4: 1.01 0.00 0.00 0.01 0.05 0.62 0.00 0.02
2.6: 0.94 0.00 0.00 0.01 0.05 0.59 0.00 0.02
2.8: 1.00 0.00 0.00 0.02 0.04 0.64 0.00 0.02
3.0: 1.33 0.00 0.00 0.03 0.06 0.85 0.01 0.02
3.2: 1.41 0.00 0.00 0.03 0.06 0.92 0.01 0.02
3.4: 1.26 0.00 0.00 0.03 0.06 0.84 0.01 0.02
3.6: 1.13 0.00 0.00 0.02 0.05 0.77 0.01 0.02
3.8: 1.06 0.00 0.00 0.02 0.06 0.73 0.01 0.02
4.0: 0.99 0.00 0.00 0.02 0.05 0.68 0.01 0.01

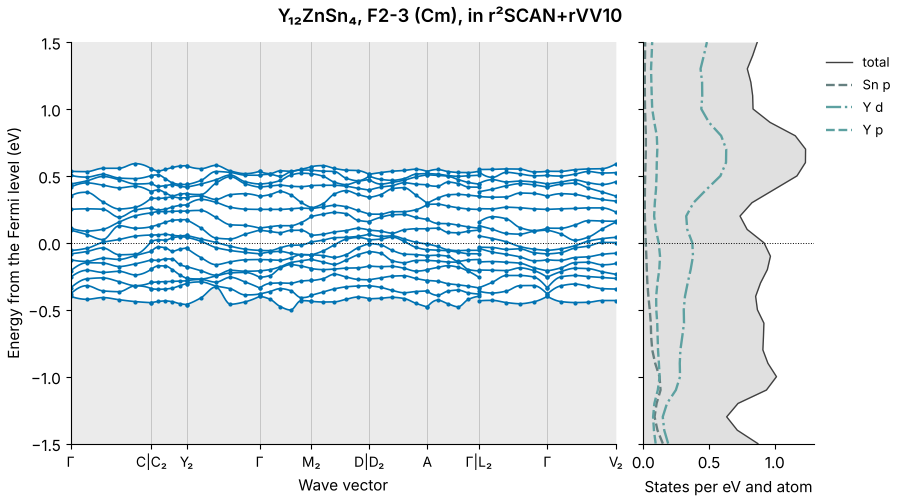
Bands and density of states of F2-3, in its cell of 34 atoms. It is a metal. Dots are calculated levels and lines join them in order of energy; only 16 bands round the Fermi level were kept, and any others lie in the grey areas.

F2-34, an ordering of polymorph F2, has 34 atoms in the cell that was calculated.
Relaxed:
P1; a 9.222, b 11.290, c 11.350, α 80.4, β 66.1, γ 65.9
Y 0.828 0.994 0.356
Y 0.013 0.491 0.995
Y 0.501 0.491 0.995
Y 0.565 0.689 0.184
Y 0.060 0.685 0.195
Y 0.949 0.293 0.807
Y 0.454 0.296 0.796
Y 0.761 0.680 0.799
Y 0.253 0.693 0.801
Y 0.261 0.289 0.190
Y 0.844 0.238 0.496
Y 0.493 0.518 0.495
Y 0.020 0.465 0.496
Y 0.995 0.991 0.018
Y 0.519 0.991 0.972
Y 0.685 0.989 0.635
Y 0.947 0.993 0.738
Y 0.671 0.744 0.495
Y 0.424 0.237 0.494
Y 0.198 0.988 0.253
Y 0.316 0.993 0.737
Y 0.089 0.745 0.497
Y 0.753 0.301 0.192
Y 0.566 0.988 0.253
Zn 0.320 0.864 0.498
Zn 0.197 0.116 0.490
Sn 0.357 0.492 0.294
Sn 0.156 0.191 0.997
Sn 0.859 0.789 0.994
Sn 0.657 0.490 0.696
Sn 0.157 0.490 0.696
Sn 0.358 0.790 0.994
Sn 0.655 0.192 0.997
Sn 0.857 0.492 0.295
Y has 7 to 14 neighbours at 2.90–4.30 Å (uncounted ones from 3.25); Zn has 7 neighbours at 2.61–3.35 Å; Sn has 9 neighbours at 3.08–3.44 Å.
Volume 29.02 Å³/atom. Energy +36.9 meV/atom above DFT's lowest, where the learned potential had +33.7 above its own lowest of these.
On the final k-mesh, 5×4×3, the largest force is 0.039 eV/Å.
It is a metal, with 0.932 states per eV and atom at the Fermi level, whose weight in the atoms' spheres is 70% Y d, 20% Y p and 4% Sn p.
The relaxation and the bands in r²SCAN+rVV10 took 20835 s on 16 CPU cores (Intel(R) Xeon(R) Processor @ 2.80GHz).

F3-1, one ordering of polymorph F3, has 34 atoms in the cell that was calculated.
Its relaxation, from the learned potential's structure, with the volume in Å³/atom, the pressure in GPa, the largest force in eV/Å and the energy in meV/atom above the last step's:
28.679 +0.88 0.136 +2.66
29.256 -0.24 0.138 +1.49
29.126 +0.02 0.060 +0.12
29.124 +0.03 0.025 0.00
Relaxed:
P-1; a 8.997, b 11.065, c 11.311, α 97.3, β 113.2, γ 100.9
Y 2i 0.269 0.005 0.003
Y 2i 0.141 0.186 0.219
Y 2i 0.681 0.197 0.244
Y 2i 0.094 0.463 0.396
Y 2i 0.968 0.183 0.852
Y 2i 0.474 0.199 0.841
Y 2i 0.973 0.765 0.436
Y 2i 0.258 0.034 0.504
Y 2i 0.699 0.519 0.158
Y 2i 0.500 0.583 0.632
Y 2i 0.798 0.482 0.857
Y 2i 0.641 0.231 0.579
Zn 2i 0.629 0.677 0.395
Sn 2i 0.895 0.003 0.296
Sn 2i 0.641 0.694 0.942
Sn 2i 0.593 0.982 0.700
Sn 2i 0.856 0.311 0.068
Y has 10 to 15 neighbours at 2.83–4.28 Å (uncounted ones from 3.46); Zn has 6 neighbours at 2.83–3.34 Å; Sn has 9 neighbours at 3.06–3.46 Å.

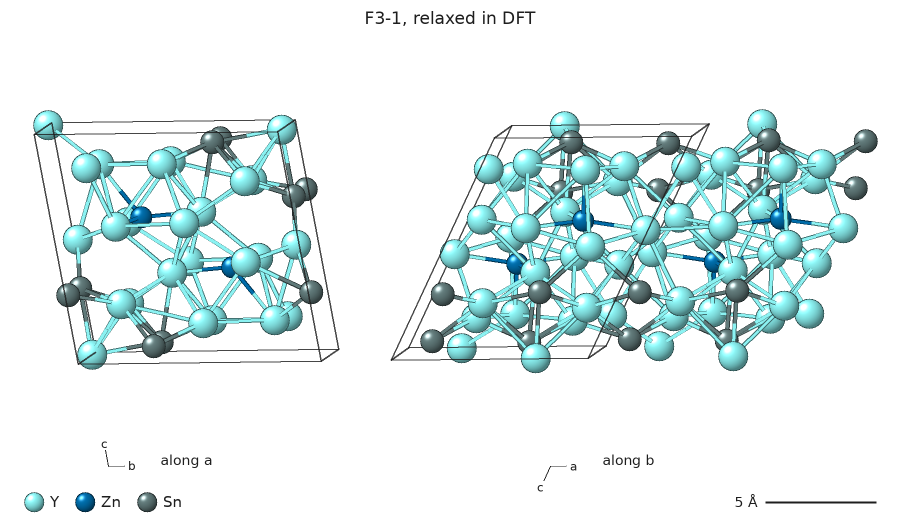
F3-1, relaxed in DFT, seen along a (left) and along b (right), with its conventional cell outlined.

Volume 29.12 Å³/atom. Energy +11.2 meV/atom above DFT's lowest, where the learned potential had +11.0 above its own lowest of these.
On the final k-mesh, 4×3×4, the largest force is 0.034 eV/Å.
It is a metal, with 1.039 states per eV and atom at the Fermi level, whose weight in the atoms' spheres is 71% Y d, 18% Y p and 3% Sn p.
The relaxation and the bands in r²SCAN+rVV10 took 10249 s on 16 CPU cores (AMD EPYC).
The density of states per eV and atom, smeared by 0.1 eV, against the energy in eV from the Fermi level. An orbital's share counts only what lies in the atoms' spheres. Energies with no states are left out. Columns: total, Zn s, Zn d, Y s, Y p, Y d, Sn s, Sn p.
-8.0: 0.22 0.00 0.00 0.01 0.01 0.00 0.08 0.00
-7.8: 0.36 0.00 0.00 0.01 0.02 0.01 0.13 0.00
-7.6: 0.54 0.00 0.00 0.01 0.03 0.02 0.20 0.00
-7.4: 0.84 0.00 0.13 0.01 0.04 0.03 0.28 0.00
-7.2: 1.94 0.00 1.68 0.00 0.01 0.02 0.08 0.00
-7.0: 1.04 0.00 0.99 0.00 0.00 0.00 0.00 0.00
-6.8: 0.02 0.00 0.02 0.00 0.00 0.00 0.00 0.00
-5.4: 0.01 0.00 0.00 0.00 0.00 0.00 0.00 0.00
-5.2: 0.12 0.03 0.00 0.01 0.01 0.00 0.00 0.00
-5.0: 0.20 0.05 0.00 0.02 0.02 0.01 0.00 0.00
-4.8: 0.23 0.06 0.00 0.01 0.02 0.01 0.00 0.00
-4.6: 0.03 0.01 0.00 0.00 0.00 0.00 0.00 0.00
-4.0: 0.07 0.00 0.00 0.01 0.00 0.00 0.00 0.01
-3.8: 0.23 0.00 0.00 0.03 0.01 0.02 0.00 0.04
-3.6: 0.37 0.00 0.00 0.05 0.02 0.03 0.00 0.06
-3.4: 0.55 0.01 0.00 0.07 0.04 0.05 0.00 0.09
-3.2: 0.54 0.00 0.00 0.06 0.04 0.05 0.00 0.09
-3.0: 0.64 0.00 0.00 0.07 0.05 0.07 0.01 0.10
-2.8: 0.50 0.00 0.00 0.05 0.04 0.06 0.01 0.08
-2.6: 0.41 0.00 0.00 0.03 0.04 0.05 0.00 0.07
-2.4: 0.47 0.00 0.00 0.04 0.05 0.06 0.00 0.08
-2.2: 0.53 0.00 0.00 0.03 0.06 0.08 0.00 0.10
-2.0: 0.73 0.00 0.00 0.03 0.09 0.12 0.00 0.14
-1.8: 0.81 0.00 0.00 0.03 0.09 0.16 0.00 0.16
-1.6: 0.88 0.00 0.00 0.03 0.09 0.20 0.00 0.16
-1.4: 0.84 0.00 0.00 0.02 0.09 0.20 0.00 0.13
-1.2: 0.76 0.00 0.00 0.02 0.08 0.20 0.00 0.09
-1.0: 0.84 0.00 0.00 0.02 0.10 0.24 0.00 0.08
-0.8: 0.81 0.00 0.00 0.02 0.10 0.25 0.00 0.05
-0.6: 0.73 0.00 0.00 0.02 0.09 0.24 0.00 0.04
-0.4: 0.82 0.00 0.00 0.02 0.11 0.29 0.00 0.03
-0.2: 0.88 0.00 0.00 0.02 0.11 0.36 0.00 0.02
0.0: 1.09 0.00 0.00 0.02 0.12 0.47 0.00 0.02
0.2: 1.00 0.00 0.00 0.01 0.10 0.46 0.00 0.02
0.4: 1.00 0.00 0.00 0.01 0.09 0.49 0.00 0.02
0.6: 1.10 0.00 0.00 0.01 0.09 0.56 0.00 0.02
0.8: 1.16 0.00 0.00 0.01 0.10 0.60 0.00 0.02
1.0: 0.99 0.00 0.00 0.01 0.08 0.52 0.00 0.02
1.2: 0.81 0.00 0.00 0.01 0.07 0.44 0.00 0.01
1.4: 0.77 0.00 0.00 0.01 0.06 0.42 0.00 0.01
1.6: 0.82 0.00 0.00 0.01 0.06 0.47 0.00 0.01
1.8: 0.77 0.00 0.00 0.01 0.05 0.45 0.00 0.01
2.0: 0.70 0.00 0.00 0.01 0.04 0.42 0.00 0.01

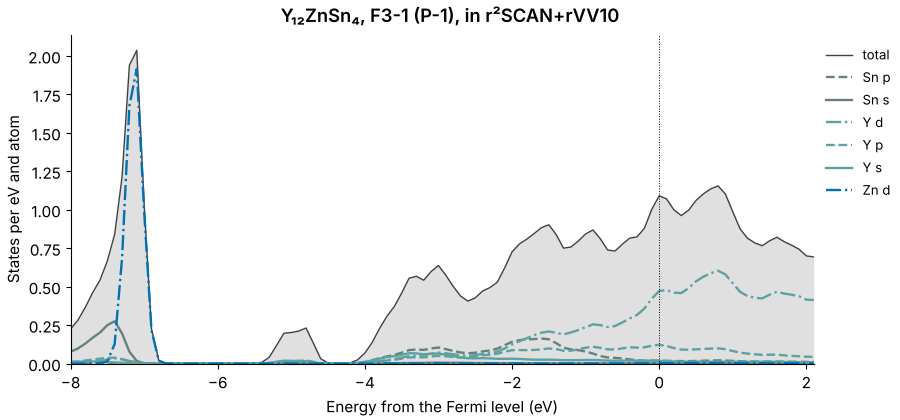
Density of states of F3-1, smeared by 0.1 eV. It is a metal. No bands along a path were calculated for this cell of 34 atoms.

F3-5, an ordering of polymorph F3, has 34 atoms in the cell that was calculated.
Its relaxation, from the learned potential's structure, with the volume in Å³/atom, the pressure in GPa, the largest force in eV/Å and the energy in meV/atom above the last step's:
28.664 +0.82 0.186 +2.79
29.241 -0.28 0.184 +1.90
29.078 +0.01 0.068 +0.08
29.072 +0.04 0.019 0.00
Relaxed:
P1; a 9.100, b 11.051, c 11.214, α 97.3, β 113.4, γ 101.3
Y 0.272 0.004 0.012
Y 0.727 0.997 0.995
Y 0.131 0.176 0.207
Y 0.670 0.191 0.248
Y 0.317 0.805 0.758
Y 0.095 0.464 0.399
Y 0.969 0.180 0.851
Y 0.472 0.197 0.844
Y 0.029 0.821 0.144
Y 0.988 0.769 0.437
Y 0.269 0.045 0.496
Y 0.735 0.968 0.490
Y 0.900 0.532 0.596
Y 0.697 0.516 0.161
Y 0.498 0.597 0.629
Y 0.865 0.817 0.778
Y 0.794 0.486 0.856
Y 0.653 0.228 0.586
Y 0.351 0.780 0.411
Y 0.475 0.390 0.376
Y 0.301 0.483 0.842
Y 0.038 0.234 0.568
Y 0.526 0.809 0.155
Y 0.209 0.517 0.148
Zn 0.386 0.331 0.615
Zn 0.411 0.022 0.301
Sn 0.627 0.668 0.395
Sn 0.896 0.005 0.297
Sn 0.640 0.695 0.942
Sn 0.358 0.305 0.060
Sn 0.590 0.976 0.698
Sn 0.108 0.997 0.700
Sn 0.854 0.311 0.068
Sn 0.142 0.689 0.934
Y has 9 to 15 neighbours at 2.88–4.23 Å (uncounted ones from 3.20); Zn has 7 or 9 neighbours at 2.88–3.35 Å; Sn has 9 neighbours at 3.02–3.59 Å.

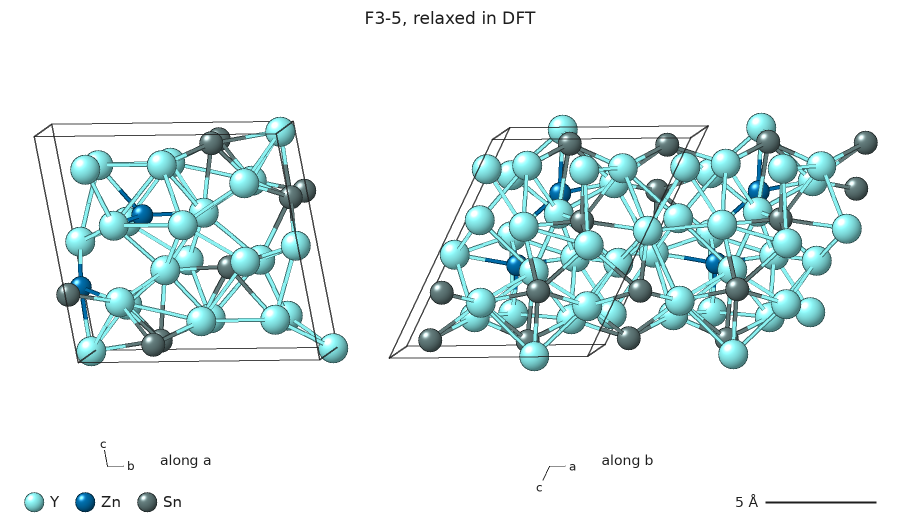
F3-5, relaxed in DFT, seen along a (left) and along b (right), with its conventional cell outlined.

Volume 29.07 Å³/atom. Energy +19.9 meV/atom above DFT's lowest, where the learned potential had +21.1 above its own lowest of these.
On the final k-mesh, 4×3×4, the largest force is 0.031 eV/Å.
It is a metal, with 1.007 states per eV and atom at the Fermi level, whose weight in the atoms' spheres is 70% Y d, 18% Y p and 4% Sn p.
The relaxation and the bands in r²SCAN+rVV10 took 11512 s on 16 CPU cores (Intel(R) Xeon(R) Processor).
The density of states per eV and atom, smeared by 0.1 eV, against the energy in eV from the Fermi level. An orbital's share counts only what lies in the atoms' spheres. Energies with no states are left out. Columns: total, Zn s, Zn d, Y s, Y p, Y d, Sn s, Sn p.
-8.0: 0.23 0.00 0.00 0.01 0.01 0.00 0.08 0.00
-7.8: 0.36 0.00 0.00 0.01 0.02 0.01 0.13 0.00
-7.6: 0.61 0.00 0.00 0.01 0.03 0.02 0.23 0.00
-7.4: 0.67 0.00 0.01 0.01 0.03 0.03 0.25 0.00
-7.2: 0.72 0.00 0.51 0.00 0.01 0.01 0.07 0.00
-7.0: 1.72 0.00 1.64 0.00 0.00 0.01 0.00 0.00
-6.8: 0.66 0.00 0.63 0.00 0.00 0.00 0.00 0.00
-6.6: 0.01 0.00 0.01 0.00 0.00 0.00 0.00 0.00
-5.2: 0.11 0.03 0.00 0.01 0.01 0.00 0.00 0.00
-5.0: 0.19 0.04 0.00 0.02 0.01 0.01 0.00 0.00
-4.8: 0.20 0.05 0.00 0.01 0.02 0.01 0.00 0.00
-4.6: 0.08 0.02 0.00 0.01 0.01 0.01 0.00 0.00
-4.0: 0.04 0.00 0.00 0.01 0.00 0.00 0.00 0.01
-3.8: 0.23 0.00 0.00 0.03 0.01 0.02 0.00 0.03
-3.6: 0.41 0.00 0.00 0.05 0.03 0.03 0.00 0.06
-3.4: 0.55 0.00 0.00 0.07 0.04 0.05 0.00 0.09
-3.2: 0.54 0.00 0.00 0.06 0.04 0.05 0.00 0.09
-3.0: 0.55 0.00 0.00 0.06 0.04 0.06 0.00 0.09
-2.8: 0.53 0.00 0.00 0.05 0.04 0.07 0.01 0.09
-2.6: 0.46 0.00 0.00 0.04 0.04 0.06 0.00 0.08
-2.4: 0.51 0.00 0.00 0.04 0.05 0.07 0.00 0.09
-2.2: 0.63 0.00 0.00 0.03 0.07 0.10 0.00 0.12
-2.0: 0.67 0.00 0.00 0.03 0.08 0.12 0.00 0.14
-1.8: 0.74 0.00 0.00 0.02 0.09 0.15 0.00 0.15
-1.6: 0.80 0.00 0.00 0.02 0.08 0.18 0.00 0.15
-1.4: 0.79 0.00 0.00 0.02 0.09 0.19 0.00 0.13
-1.2: 0.81 0.00 0.00 0.02 0.09 0.21 0.00 0.10
-1.0: 0.77 0.00 0.00 0.03 0.09 0.22 0.00 0.06
-0.8: 0.77 0.00 0.00 0.02 0.10 0.24 0.00 0.04
-0.6: 0.85 0.00 0.00 0.02 0.11 0.28 0.00 0.04
-0.4: 0.87 0.00 0.00 0.02 0.11 0.32 0.00 0.03
-0.2: 0.91 0.00 0.00 0.02 0.11 0.37 0.00 0.02
0.0: 1.03 0.00 0.00 0.02 0.12 0.44 0.00 0.02
0.2: 1.01 0.00 0.00 0.01 0.10 0.46 0.00 0.02
0.4: 1.02 0.00 0.00 0.01 0.10 0.50 0.00 0.02
0.6: 1.12 0.00 0.00 0.01 0.10 0.58 0.00 0.02
0.8: 1.09 0.00 0.00 0.01 0.09 0.58 0.00 0.02
1.0: 1.00 0.00 0.00 0.01 0.08 0.53 0.00 0.02
1.2: 0.88 0.00 0.00 0.01 0.07 0.47 0.00 0.02
1.4: 0.81 0.00 0.00 0.01 0.06 0.45 0.00 0.01
1.6: 0.81 0.00 0.00 0.01 0.06 0.46 0.00 0.01
1.8: 0.76 0.00 0.00 0.01 0.05 0.44 0.00 0.01
2.0: 0.68 0.00 0.00 0.01 0.05 0.40 0.00 0.01

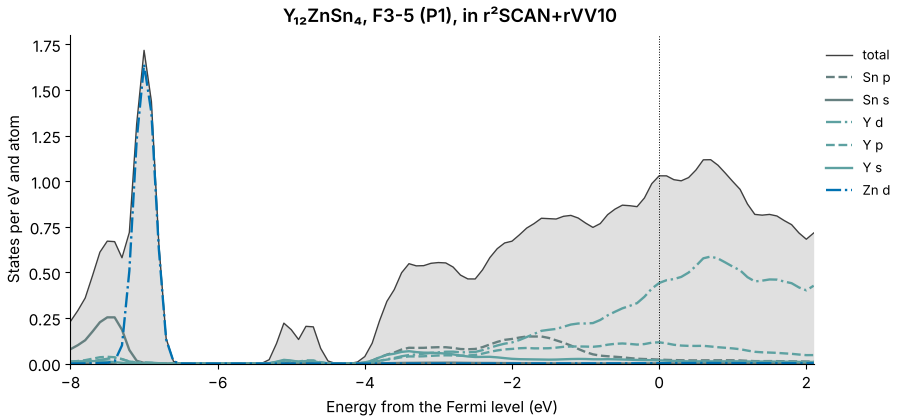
Density of states of F3-5, smeared by 0.1 eV. It is a metal. No bands along a path were calculated for this cell of 34 atoms.

S16, an ordered state, has 17 atoms in the cell that was calculated.
Its relaxation, from the learned potential's structure, with the volume in Å³/atom, the pressure in GPa, the largest force in eV/Å and the energy in meV/atom above the last step's:
28.056 +0.93 0.129 +2.48
28.621 -0.20 0.134 +1.30
28.480 +0.04 0.043 +0.08
28.482 +0.02 0.019 0.00
Relaxed:
R3; a 9.212, b 9.212, c 19.765, α 90.0, β 90.0, γ 120.0
Y 9b 0.616 0.617 0.180
Y 9b 0.585 0.914 0.914
Y 3a 0.333 0.667 0.089
Y 3a 0.333 0.667 0.293
Y 3a 0.333 0.667 0.633
Y 9b 0.705 0.046 0.073
Zn 3a 0.333 0.667 0.481
Sn 9b 0.032 0.371 0.009
Sn 3a 0.333 0.667 0.807
Y has 10 to 14 neighbours at 2.95–4.03 Å (uncounted ones from 3.49); Zn has 7 neighbours at 2.95–3.19 Å; Sn has 10 neighbours at 3.13–3.61 Å.

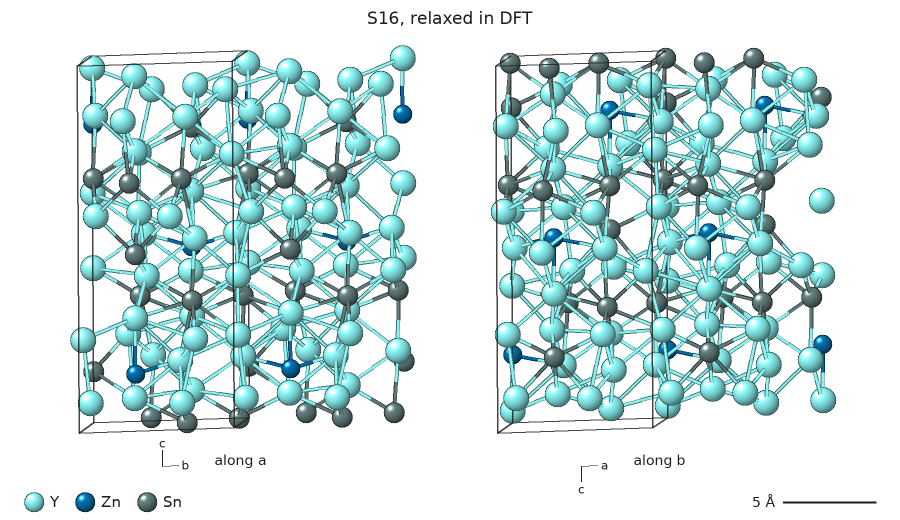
S16, relaxed in DFT, seen along a (left) and along b (right), with its conventional cell outlined.

Volume 28.48 Å³/atom. Energy +25.6 meV/atom above DFT's lowest, where the learned potential had +17.2 above its own lowest of these.
On the final k-mesh, 5×5×5, the largest force is 0.021 eV/Å.
It is a metal, with 0.925 states per eV and atom at the Fermi level, whose weight in the atoms' spheres is 74% Y d, 14% Y p, 3% Y s and 3% Sn p.
The relaxation and the bands in r²SCAN+rVV10 took 3362 s on 16 CPU cores (Intel(R) Xeon(R) Processor).
The bands nearest the Fermi level, in eV from it:
Γ: -0.89 -0.89 -0.58 -0.33 -0.33 -0.27 -0.09 -0.09 0.27 0.36 0.36 0.69 0.69 0.73 0.88 0.88
T: -1.04 -1.04 -0.70 -0.35 -0.35 -0.12 0.09 0.09 0.31 0.31 0.44 0.72 0.72 0.76 0.85 1.06
H_2: -0.95 -0.80 -0.63 -0.41 -0.38 -0.26 -0.05 0.14 0.15 0.35 0.48 0.54 0.67 0.79 0.92 1.04
H_0: -0.95 -0.80 -0.63 -0.41 -0.38 -0.26 -0.05 0.14 0.15 0.35 0.48 0.54 0.67 0.79 0.92 1.04
L: -0.86 -0.75 -0.69 -0.50 -0.31 -0.22 -0.18 0.10 0.17 0.35 0.42 0.50 0.64 0.73 0.86 0.93
S_0: -0.93 -0.79 -0.69 -0.53 -0.43 -0.17 -0.05 0.06 0.21 0.30 0.44 0.52 0.70 0.78 0.94 0.96
S_2: -0.93 -0.79 -0.69 -0.53 -0.43 -0.17 -0.05 0.06 0.21 0.30 0.44 0.52 0.70 0.78 0.94 0.96
F: -0.93 -0.80 -0.74 -0.60 -0.33 -0.13 0.02 0.04 0.24 0.31 0.51 0.57 0.64 0.87 0.88 0.99
0.5 of the way from Γ to T: -0.95 -0.90 -0.66 -0.48 -0.27 -0.08 -0.04 -0.03 0.19 0.43 0.45 0.63 0.66 0.76 0.85 0.89
0.5 of the way from T to H_2: -0.99 -0.93 -0.69 -0.38 -0.29 -0.10 0.03 0.06 0.20 0.28 0.47 0.68 0.71 0.81 0.89 1.07
0.5 of the way from H_0 to L: -0.88 -0.77 -0.62 -0.54 -0.50 -0.24 -0.06 0.05 0.21 0.34 0.40 0.55 0.57 0.77 0.93 1.01
0.5 of the way from L to Γ: -0.95 -0.83 -0.68 -0.38 -0.29 -0.20 -0.11 0.02 0.14 0.37 0.47 0.55 0.63 0.72 0.81 0.95
0.5 of the way from Γ to S_0: -0.94 -0.76 -0.67 -0.46 -0.29 -0.21 -0.09 0.05 0.12 0.28 0.46 0.49 0.65 0.72 0.90 0.98
0.5 of the way from S_2 to F: -0.93 -0.79 -0.74 -0.58 -0.37 -0.12 -0.04 0.06 0.23 0.30 0.49 0.54 0.67 0.83 0.91 0.98
0.5 of the way from F to Γ: -0.90 -0.85 -0.67 -0.38 -0.30 -0.17 -0.06 0.01 0.23 0.33 0.40 0.52 0.61 0.76 0.89 1.01
The density of states per eV and atom, smeared by 0.1 eV, against the energy in eV from the Fermi level. An orbital's share counts only what lies in the atoms' spheres. Energies with no states are left out. Columns: total, Zn s, Zn d, Y s, Y p, Y d, Sn s, Sn p.
-8.0: 0.26 0.00 0.00 0.01 0.01 0.00 0.09 0.00
-7.8: 0.35 0.00 0.00 0.01 0.02 0.01 0.12 0.00
-7.6: 0.64 0.00 0.01 0.01 0.03 0.02 0.23 0.00
-7.4: 0.92 0.00 0.37 0.01 0.03 0.02 0.20 0.00
-7.2: 2.48 0.00 2.13 0.00 0.02 0.02 0.10 0.00
-7.0: 0.36 0.00 0.33 0.00 0.00 0.00 0.01 0.00
-5.2: 0.13 0.03 0.00 0.01 0.01 0.01 0.00 0.00
-5.0: 0.37 0.09 0.00 0.03 0.03 0.02 0.01 0.01
-4.8: 0.09 0.02 0.00 0.01 0.01 0.01 0.00 0.00
-4.0: 0.06 0.00 0.00 0.01 0.00 0.00 0.00 0.01
-3.8: 0.31 0.00 0.00 0.05 0.02 0.02 0.00 0.04
-3.6: 0.47 0.00 0.00 0.06 0.03 0.04 0.00 0.07
-3.4: 0.56 0.01 0.00 0.07 0.04 0.05 0.00 0.08
-3.2: 0.51 0.00 0.00 0.06 0.04 0.05 0.00 0.08
-3.0: 0.53 0.00 0.00 0.05 0.05 0.06 0.00 0.09
-2.8: 0.45 0.00 0.00 0.04 0.04 0.06 0.00 0.08
-2.6: 0.59 0.00 0.00 0.04 0.06 0.08 0.00 0.10
-2.4: 0.57 0.00 0.00 0.03 0.06 0.10 0.00 0.11
-2.2: 0.68 0.00 0.00 0.03 0.07 0.12 0.00 0.13
-2.0: 0.66 0.00 0.00 0.02 0.07 0.12 0.00 0.12
-1.8: 0.62 0.00 0.00 0.02 0.07 0.12 0.00 0.11
-1.6: 0.60 0.00 0.00 0.02 0.07 0.13 0.00 0.09
-1.4: 0.87 0.00 0.00 0.03 0.10 0.22 0.00 0.12
-1.2: 0.97 0.00 0.00 0.03 0.12 0.26 0.00 0.12
-1.0: 0.82 0.00 0.00 0.03 0.11 0.25 0.00 0.06
-0.8: 0.88 0.00 0.00 0.02 0.13 0.28 0.00 0.04
-0.6: 0.66 0.00 0.00 0.02 0.10 0.22 0.00 0.03
-0.4: 0.79 0.00 0.00 0.02 0.10 0.31 0.00 0.02
-0.2: 0.86 0.00 0.00 0.02 0.09 0.38 0.00 0.02
0.0: 0.94 0.00 0.00 0.02 0.09 0.44 0.00 0.02
0.2: 0.94 0.00 0.00 0.02 0.07 0.46 0.00 0.02
0.4: 1.04 0.00 0.00 0.02 0.09 0.52 0.00 0.02
0.6: 1.06 0.00 0.00 0.01 0.09 0.54 0.00 0.02
0.8: 0.98 0.00 0.00 0.01 0.09 0.51 0.00 0.02
1.0: 1.04 0.00 0.00 0.01 0.10 0.56 0.00 0.02
1.2: 0.92 0.00 0.00 0.01 0.08 0.49 0.00 0.02
1.4: 0.99 0.00 0.00 0.02 0.09 0.53 0.00 0.02
1.6: 1.17 0.00 0.00 0.02 0.11 0.63 0.00 0.02
1.8: 1.05 0.00 0.00 0.02 0.10 0.57 0.00 0.02
2.0: 1.06 0.00 0.00 0.01 0.10 0.60 0.01 0.02
2.2: 0.88 0.00 0.00 0.01 0.08 0.51 0.01 0.01
2.4: 0.77 0.00 0.00 0.01 0.06 0.46 0.01 0.01

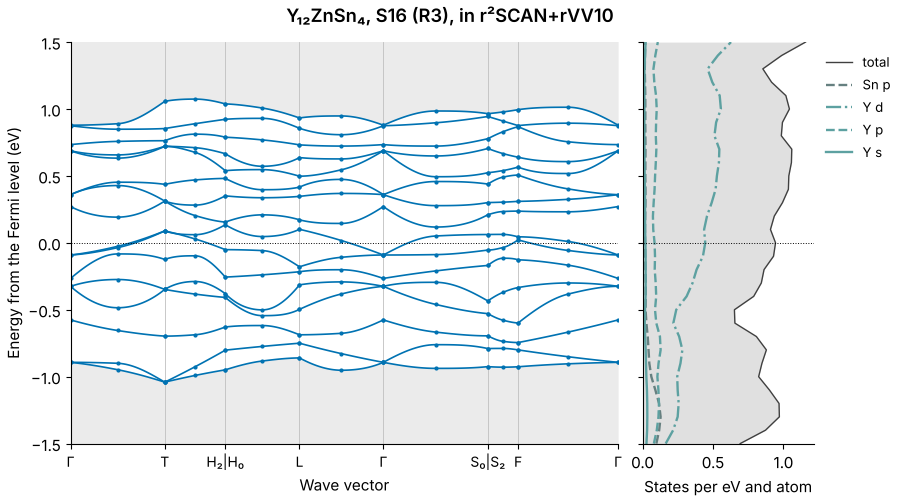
Bands and density of states of S16, in its cell of 17 atoms. It is a metal. Dots are calculated levels and lines join them in order of energy; only 16 bands round the Fermi level were kept, and any others lie in the grey areas.
